# Absorption with the atoms in motion: CrGaS3O12, polymorph F1

The nominal charges in CrGaS3O12 are Cr +3, Ga +3, S +6 and O -2.

## Absorption with the atoms in motion, of CrGaS3O12 in polymorph F1

Structure: F1-1 (R-3), 34 atoms, which stands for 51% of the polymorph's weight at 300 K; these results are for that ordering alone
Spins: collinear, with opposed sublattices (Cr↑, Cr↓), held fully ordered at every temperature; U − J: Cr 2.3 eV, from the calculation of the Hubbard U

Displacing a supercell's atoms lets light drive transitions that the static crystal forbids, by momentum or by symmetry, and it shifts and smears the allowed ones. So the independent-particle spectrum of the main supercell of 34 atoms, from the calculation of the gap against temperature, is compared at rest and as displaced for 300 K. Each is VASP's, in r²SCAN+rVV10+U at the held density, on a 4×4×3 mesh of 24 distinct wave vectors, with Gaussians of 0.1 eV. It is used up to 8.35 eV, within which the empty bands cover every transition. The density comes from one wave vector and the mesh need not have the crystal's symmetry, so directions that should be alike can differ a little.

### At rest

The least gap on the mesh is 4.3482 eV. VASP printed these diagonal components:

```
  frequency dependent IMAGINARY DIELECTRIC FUNCTION (independent particle, no local field effects) density-density
     E(ev)      X         Y         Z
    3.500000    0.000000    0.000000    0.000000
    3.600000    0.000000    0.000000    0.000000
    3.700000    0.000000    0.000000    0.000000
    3.800000    0.000000    0.000000    0.000000
    3.900000    0.000000    0.000000    0.000000
    4.000000    0.000000    0.000000    0.000000
    4.100000    0.000071    0.000076    0.000004
    4.200000    0.006314    0.006628    0.000422
    4.300000    0.101126    0.103139    0.011324
    4.400000    0.360202    0.362069    0.107477
    4.500000    0.430266    0.429202    0.358094
    4.600000    0.245655    0.243586    0.352454
    4.700000    0.304471    0.306875    0.365724
    4.800000    0.814229    0.820966    0.890513
    4.900000    0.948861    0.954005    1.174134
    5.000000    0.869530    0.860483    1.196839
    5.100000    0.901176    0.909271    1.245416
    5.200000    1.292646    1.296068    1.185883
    5.300000    1.385539    1.381356    1.007878
    5.400000    1.031432    1.022780    0.746000
    5.500000    0.582765    0.585937    0.468825
    5.600000    0.417680    0.414215    0.496218
    5.700000    0.837382    0.840867    0.962828
    5.800000    1.373603    1.382286    1.191440
    5.900000    1.368156    1.359676    1.122970
    6.000000    1.204983    1.200880    0.995794
    6.100000    1.385824    1.413348    1.327997
    6.200000    1.344779    1.351537    1.368182
    6.300000    1.066699    1.038556    0.939443
    6.400000    1.100426    1.077538    0.857671
    6.500000    1.718723    1.745225    1.427696
    6.600000    1.856003    1.898403    1.903339
    6.700000    1.565004    1.546385    1.611523
    6.800000    1.359187    1.355851    1.166516
    6.900000    1.250261    1.230766    1.058030
    7.000000    1.134853    1.122097    0.886651
    7.100000    1.170448    1.201712    0.846673
    7.200000    1.302607    1.321342    1.008777
    7.300000    1.592161    1.617802    1.167190
    7.400000    1.771863    1.721999    1.224893
    7.500000    1.470683    1.434017    1.164105
    7.600000    1.063752    1.082102    1.032763
    7.700000    0.914586    0.918919    0.905669
    7.800000    1.032988    1.040456    1.046210
    7.900000    1.129720    1.109484    1.164640
    8.000000    1.215941    1.115635    1.243729
    8.100000    1.288091    1.303949    1.302055
    8.200000    1.145332    1.344572    1.250721
    8.300000    1.188549    1.281984    1.238537
```

### At 300 K, pattern 1, forward

The least gap on the mesh is 3.7212 eV. VASP printed these diagonal components:

```
  frequency dependent IMAGINARY DIELECTRIC FUNCTION (independent particle, no local field effects) density-density
     E(ev)      X         Y         Z
    3.500000    0.000000    0.000000    0.000000
    3.600000    0.000000    0.000000    0.000000
    3.700000    0.000000    0.000000    0.000000
    3.800000    0.000018    0.000009    0.000013
    3.900000    0.001814    0.000863    0.001192
    4.000000    0.030545    0.017456    0.017764
    4.100000    0.123441    0.097246    0.056571
    4.200000    0.251842    0.185670    0.100201
    4.300000    0.327469    0.259444    0.219913
    4.400000    0.445541    0.429881    0.425639
    4.500000    0.519921    0.497098    0.470563
    4.600000    0.444052    0.450180    0.503197
    4.700000    0.438061    0.671903    0.783691
    4.800000    0.436407    0.770556    0.734953
    4.900000    0.551357    0.705307    0.524778
    5.000000    0.879619    0.775873    0.630706
    5.100000    0.932612    0.883877    0.676249
    5.200000    0.849317    0.901117    0.669114
    5.300000    0.779117    0.953754    0.770328
    5.400000    0.805472    1.089406    0.708103
    5.500000    0.950009    1.136174    0.739662
    5.600000    1.089483    1.165209    0.994789
    5.700000    1.128898    1.114092    1.207412
    5.800000    1.183661    1.205836    1.293932
    5.900000    1.211445    1.431383    1.335407
    6.000000    1.267980    1.604378    1.277325
    6.100000    1.417217    1.580199    1.237984
    6.200000    1.494773    1.646036    1.249024
    6.300000    1.455817    1.624784    1.265177
    6.400000    1.359149    1.582740    1.282194
    6.500000    1.382873    1.696930    1.275426
    6.600000    1.428351    1.708613    1.203358
    6.700000    1.518943    1.635977    1.237036
    6.800000    1.529838    1.646805    1.341669
    6.900000    1.597740    1.714193    1.416055
    7.000000    1.737127    1.566724    1.410530
    7.100000    1.722166    1.405916    1.364373
    7.200000    1.596421    1.236669    1.241802
    7.300000    1.446542    1.172598    1.076358
    7.400000    1.414711    1.289140    1.093159
    7.500000    1.364376    1.369549    1.276847
    7.600000    1.336552    1.449851    1.443006
    7.700000    1.413072    1.426680    1.497030
    7.800000    1.417929    1.402303    1.460901
    7.900000    1.443459    1.502075    1.428935
    8.000000    1.374763    1.583637    1.346400
    8.100000    1.344583    1.551307    1.422081
    8.200000    1.358072    1.510180    1.538018
    8.300000    1.381176    1.450081    1.498854
```

### At 300 K, pattern 1, reversed

The least gap on the mesh is 3.6813 eV. VASP printed these diagonal components:

```
  frequency dependent IMAGINARY DIELECTRIC FUNCTION (independent particle, no local field effects) density-density
     E(ev)      X         Y         Z
    3.500000    0.000000    0.000000    0.000000
    3.600000    0.000011    0.000014    0.000004
    3.700000    0.000675    0.000947    0.000246
    3.800000    0.007067    0.010589    0.002774
    3.900000    0.019922    0.025236    0.007749
    4.000000    0.056460    0.052851    0.029841
    4.100000    0.147076    0.204840    0.147443
    4.200000    0.395855    0.350952    0.406674
    4.300000    0.623619    0.224007    0.589297
    4.400000    0.659373    0.270295    0.557474
    4.500000    0.721236    0.452313    0.685299
    4.600000    0.670115    0.734346    1.061278
    4.700000    0.559127    0.852091    1.001611
    4.800000    0.619721    0.956937    0.857589
    4.900000    0.722186    1.015233    0.866832
    5.000000    0.942568    0.969022    0.839176
    5.100000    0.905901    0.877108    0.703948
    5.200000    0.864773    0.756004    0.765374
    5.300000    0.922082    0.770167    0.904720
    5.400000    0.874968    0.893407    1.023850
    5.500000    0.896381    0.991687    0.967239
    5.600000    1.078580    0.871370    1.160897
    5.700000    1.300234    0.868201    1.429256
    5.800000    1.242494    1.078473    1.322917
    5.900000    1.168230    1.358918    1.164849
    6.000000    1.197919    1.406601    1.173641
    6.100000    1.238893    1.327513    1.261815
    6.200000    1.318106    1.340911    1.273998
    6.300000    1.515336    1.511215    1.333994
    6.400000    1.633392    1.488071    1.480860
    6.500000    1.578012    1.350036    1.522344
    6.600000    1.529419    1.359487    1.356738
    6.700000    1.406360    1.413142    1.332887
    6.800000    1.316977    1.320452    1.296516
    6.900000    1.338061    1.243669    1.166015
    7.000000    1.289703    1.178135    1.053936
    7.100000    1.307545    1.194025    1.058219
    7.200000    1.350880    1.174038    1.076768
    7.300000    1.236684    1.088842    1.037047
    7.400000    1.051375    1.055891    1.009119
    7.500000    1.023354    1.147950    1.060636
    7.600000    1.030942    1.282849    1.131512
    7.700000    1.025932    1.298345    1.165851
    7.800000    1.138295    1.266266    1.148477
    7.900000    1.230210    1.277204    1.157208
    8.000000    1.340205    1.284804    1.145495
    8.100000    1.358123    1.300111    1.150769
    8.200000    1.400797    1.204506    1.129343
    8.300000    1.451919    1.126108    1.098334
```

### At 300 K, pattern 2, forward

The least gap on the mesh is 3.8371 eV. VASP printed these diagonal components:

```
  frequency dependent IMAGINARY DIELECTRIC FUNCTION (independent particle, no local field effects) density-density
     E(ev)      X         Y         Z
    3.500000    0.000000    0.000000    0.000000
    3.600000    0.000000    0.000003    0.000001
    3.700000    0.000098    0.000555    0.000191
    3.800000    0.003651    0.018858    0.007815
    3.900000    0.026876    0.122463    0.071207
    4.000000    0.074595    0.351273    0.226700
    4.100000    0.165474    0.629212    0.352322
    4.200000    0.314388    0.405555    0.291855
    4.300000    0.371632    0.341094    0.373037
    4.400000    0.293765    0.262230    0.377706
    4.500000    0.346316    0.298913    0.417020
    4.600000    0.494320    0.484934    0.531802
    4.700000    0.594718    0.531860    0.531608
    4.800000    0.769604    0.699751    0.800034
    4.900000    1.005478    1.104130    1.149752
    5.000000    0.987978    1.295464    1.121945
    5.100000    1.080861    1.122697    1.280751
    5.200000    1.163081    0.998889    1.291173
    5.300000    1.136611    0.915499    0.993290
    5.400000    1.160955    0.828895    0.870129
    5.500000    1.243548    0.886617    0.916528
    5.600000    1.218317    1.149557    1.025285
    5.700000    1.371298    1.301471    1.031822
    5.800000    1.453925    1.420203    0.948010
    5.900000    1.468502    1.689623    1.021469
    6.000000    1.574932    1.848331    1.213561
    6.100000    1.655217    1.875911    1.445479
    6.200000    1.614806    2.099629    1.610872
    6.300000    1.561102    2.068317    1.602861
    6.400000    1.586997    1.673248    1.442569
    6.500000    1.669536    1.571610    1.337689
    6.600000    1.701727    1.601690    1.416182
    6.700000    1.546923    1.442278    1.404868
    6.800000    1.286577    1.269481    1.297014
    6.900000    1.207759    1.316464    1.216112
    7.000000    1.261858    1.295002    1.196608
    7.100000    1.186748    1.173780    1.069984
    7.200000    1.218804    1.183815    0.971107
    7.300000    1.297465    1.180000    0.974477
    7.400000    1.355997    1.239099    1.089810
    7.500000    1.324528    1.230905    1.144708
    7.600000    1.270476    1.164128    1.232430
    7.700000    1.262938    1.139249    1.279776
    7.800000    1.385633    1.213131    1.248137
    7.900000    1.510412    1.248861    1.227399
    8.000000    1.519388    1.208272    1.237371
    8.100000    1.343910    1.241434    1.328393
    8.200000    1.187970    1.356957    1.455299
    8.300000    1.190045    1.422146    1.465499
```

### At 300 K, pattern 2, reversed

The least gap on the mesh is 4.0283 eV. VASP printed these diagonal components:

```
  frequency dependent IMAGINARY DIELECTRIC FUNCTION (independent particle, no local field effects) density-density
     E(ev)      X         Y         Z
    3.500000    0.000000    0.000000    0.000000
    3.600000    0.000000    0.000000    0.000000
    3.700000    0.000000    0.000000    0.000000
    3.800000    0.000000    0.000002    0.000000
    3.900000    0.000028    0.000476    0.000081
    4.000000    0.002124    0.017060    0.003968
    4.100000    0.045012    0.135762    0.043206
    4.200000    0.222764    0.334626    0.150839
    4.300000    0.308896    0.341053    0.243560
    4.400000    0.356306    0.374446    0.412264
    4.500000    0.586712    0.375547    0.510394
    4.600000    0.702591    0.287438    0.383357
    4.700000    0.766483    0.338586    0.439181
    4.800000    0.605764    0.379633    0.609515
    4.900000    0.461582    0.491562    0.864003
    5.000000    0.543887    0.706414    1.022172
    5.100000    0.782652    0.940265    1.021182
    5.200000    0.990330    1.151074    1.005375
    5.300000    1.069403    1.083245    0.938224
    5.400000    0.975093    0.977375    0.836867
    5.500000    0.881913    1.022283    0.858870
    5.600000    0.947187    1.054154    0.953479
    5.700000    1.120578    1.196283    1.051889
    5.800000    1.176663    1.175888    1.101998
    5.900000    1.081028    1.079816    1.076292
    6.000000    1.095247    1.100493    1.138987
    6.100000    1.214475    1.086236    1.174286
    6.200000    1.274545    1.102334    1.139357
    6.300000    1.288126    1.158343    1.153486
    6.400000    1.309326    1.121672    1.230186
    6.500000    1.251265    1.089730    1.322781
    6.600000    1.281583    1.078094    1.289058
    6.700000    1.259858    1.141990    1.287304
    6.800000    1.168773    1.249067    1.262747
    6.900000    1.162422    1.314887    1.170856
    7.000000    1.151990    1.196305    1.052388
    7.100000    1.164666    1.128744    0.967649
    7.200000    1.278312    1.266051    1.013700
    7.300000    1.291256    1.415272    1.058079
    7.400000    1.281878    1.413542    1.136906
    7.500000    1.377801    1.386680    1.176837
    7.600000    1.446721    1.333213    1.200476
    7.700000    1.566017    1.362124    1.256892
    7.800000    1.674511    1.452696    1.345690
    7.900000    1.747602    1.534576    1.488142
    8.000000    1.607506    1.567986    1.521530
    8.100000    1.398309    1.544858    1.399562
    8.200000    1.285127    1.485113    1.351345
    8.300000    1.256099    1.435673    1.329945
```

### The onset and the weight

VASP's data file has the same curves more finely. Averaged over the three directions, over steps of 0.02 eV, and over each pair of arrangements, they are:

```
E (eV), at rest, pattern 1, pattern 2
3.66 0.0000 0.0001 0.0000
3.68 0.0000 0.0002 0.0001
3.70 0.0000 0.0003 0.0002
3.72 0.0000 0.0006 0.0003
3.74 0.0000 0.0010 0.0007
3.76 0.0000 0.0016 0.0015
3.78 0.0000 0.0024 0.0029
3.80 0.0000 0.0034 0.0051
3.82 0.0000 0.0045 0.0085
3.84 0.0000 0.0057 0.0133
3.86 0.0000 0.0068 0.0197
3.88 0.0000 0.0081 0.0276
3.90 0.0000 0.0095 0.0370
3.92 0.0000 0.0115 0.0478
3.94 0.0000 0.0145 0.0604
3.96 0.0000 0.0189 0.0751
3.98 0.0000 0.0254 0.0924
4.00 0.0000 0.0344 0.1128
4.02 0.0000 0.0462 0.1360
4.04 0.0000 0.0613 0.1610
4.06 0.0000 0.0802 0.1860
4.08 0.0000 0.1030 0.2090
4.10 0.0000 0.1296 0.2282
4.12 0.0001 0.1595 0.2433
4.14 0.0004 0.1913 0.2551
4.16 0.0010 0.2234 0.2651
4.18 0.0022 0.2539 0.2754
4.20 0.0046 0.2816 0.2867
4.22 0.0091 0.3057 0.2990
4.24 0.0167 0.3262 0.3109
4.26 0.0290 0.3438 0.3206
4.28 0.0472 0.3593 0.3269
4.30 0.0723 0.3740 0.3297
4.32 0.1046 0.3888 0.3302
4.34 0.1433 0.4049 0.3302
4.36 0.1866 0.4230 0.3320
4.38 0.2319 0.4431 0.3371
4.40 0.2764 0.4647 0.3464
4.42 0.3172 0.4866 0.3593
4.44 0.3523 0.5073 0.3747
4.46 0.3797 0.5260 0.3912
4.48 0.3978 0.5425 0.4073
4.50 0.4051 0.5577 0.4224
4.52 0.4005 0.5729 0.4360
4.54 0.3835 0.5891 0.4483
4.56 0.3552 0.6066 0.4596
4.58 0.3191 0.6252 0.4704
4.60 0.2809 0.6438 0.4807
4.62 0.2484 0.6613 0.4910
4.64 0.2301 0.6774 0.5013
4.66 0.2341 0.6919 0.5116
4.68 0.2660 0.7053 0.5224
4.70 0.3274 0.7176 0.5338
4.72 0.4151 0.7282 0.5470
4.74 0.5214 0.7355 0.5633
4.76 0.6352 0.7383 0.5842
4.78 0.7449 0.7359 0.6111
4.80 0.8406 0.7292 0.6444
4.82 0.9162 0.7209 0.6833
4.84 0.9700 0.7141 0.7256
4.86 1.0035 0.7124 0.7687
4.88 1.0206 0.7179 0.8095
4.90 1.0251 0.7314 0.8457
4.92 1.0208 0.7515 0.8759
4.94 1.0109 0.7756 0.8999
4.96 0.9982 0.8004 0.9185
4.98 0.9858 0.8224 0.9332
5.00 0.9759 0.8391 0.9464
5.02 0.9707 0.8488 0.9601
5.04 0.9713 0.8514 0.9760
5.06 0.9790 0.8479 0.9948
5.08 0.9946 0.8400 1.0160
5.10 1.0193 0.8299 1.0380
5.12 1.0539 0.8196 1.0589
5.14 1.0984 0.8107 1.0768
5.16 1.1506 0.8042 1.0902
5.18 1.2058 0.8009 1.0980
5.20 1.2575 0.8012 1.0996
5.22 1.2979 0.8051 1.0946
5.24 1.3204 0.8126 1.0833
5.26 1.3208 0.8232 1.0665
5.28 1.2987 0.8361 1.0457
5.30 1.2574 0.8500 1.0227
5.32 1.2024 0.8636 0.9998
5.34 1.1395 0.8757 0.9790
5.36 1.0728 0.8855 0.9619
5.38 1.0041 0.8931 0.9493
5.40 0.9332 0.8992 0.9419
5.42 0.8591 0.9050 0.9394
5.44 0.7814 0.9118 0.9414
5.46 0.7010 0.9207 0.9473
5.48 0.6211 0.9324 0.9565
5.50 0.5465 0.9470 0.9684
5.52 0.4832 0.9647 0.9825
5.54 0.4371 0.9851 0.9985
5.56 0.4135 1.0082 1.0163
5.58 0.4156 1.0334 1.0361
5.60 0.4443 1.0601 1.0581
5.62 0.4982 1.0871 1.0823
5.64 0.5739 1.1131 1.1079
5.66 0.6665 1.1369 1.1338
5.68 0.7706 1.1575 1.1580
5.70 0.8803 1.1745 1.1786
5.72 0.9897 1.1879 1.1942
5.74 1.0928 1.1982 1.2044
5.76 1.1841 1.2064 1.2099
5.78 1.2591 1.2137 1.2121
5.80 1.3144 1.2213 1.2128
5.82 1.3482 1.2302 1.2134
5.84 1.3601 1.2408 1.2151
5.86 1.3512 1.2529 1.2191
5.88 1.3240 1.2657 1.2259
5.90 1.2832 1.2783 1.2364
5.92 1.2353 1.2900 1.2504
5.94 1.1886 1.3002 1.2677
5.96 1.1519 1.3087 1.2873
5.98 1.1325 1.3156 1.3080
6.00 1.1354 1.3213 1.3285
6.02 1.1611 1.3259 1.3480
6.04 1.2060 1.3302 1.3658
6.06 1.2630 1.3343 1.3816
6.08 1.3225 1.3388 1.3957
6.10 1.3747 1.3440 1.4086
6.12 1.4117 1.3501 1.4211
6.14 1.4283 1.3572 1.4339
6.16 1.4230 1.3657 1.4473
6.18 1.3972 1.3757 1.4609
6.20 1.3540 1.3872 1.4734
6.22 1.2970 1.4001 1.4833
6.24 1.2301 1.4139 1.4888
6.26 1.1572 1.4276 1.4888
6.28 1.0836 1.4402 1.4829
6.30 1.0157 1.4509 1.4718
6.32 0.9613 1.4590 1.4570
6.34 0.9282 1.4645 1.4402
6.36 0.9233 1.4678 1.4233
6.38 0.9514 1.4698 1.4076
6.40 1.0139 1.4711 1.3942
6.42 1.1081 1.4722 1.3836
6.44 1.2275 1.4730 1.3762
6.46 1.3621 1.4730 1.3722
6.48 1.5001 1.4714 1.3716
6.50 1.6293 1.4674 1.3739
6.52 1.7393 1.4611 1.3785
6.54 1.8225 1.4531 1.3842
6.56 1.8745 1.4444 1.3896
6.58 1.8945 1.4368 1.3934
6.60 1.8843 1.4312 1.3945
6.62 1.8481 1.4280 1.3921
6.64 1.7921 1.4269 1.3859
6.66 1.7233 1.4267 1.3760
6.68 1.6489 1.4260 1.3629
6.70 1.5746 1.4239 1.3471
6.72 1.5044 1.4203 1.3291
6.74 1.4404 1.4159 1.3099
6.76 1.3838 1.4117 1.2904
6.78 1.3349 1.4092 1.2719
6.80 1.2944 1.4088 1.2558
6.82 1.2622 1.4105 1.2435
6.84 1.2374 1.4130 1.2355
6.86 1.2176 1.4149 1.2316
6.88 1.1995 1.4150 1.2308
6.90 1.1794 1.4125 1.2314
6.92 1.1554 1.4072 1.2312
6.94 1.1273 1.3997 1.2282
6.96 1.0975 1.3909 1.2210
6.98 1.0699 1.3817 1.2088
7.00 1.0485 1.3728 1.1922
7.02 1.0361 1.3648 1.1726
7.04 1.0339 1.3580 1.1525
7.06 1.0407 1.3523 1.1347
7.08 1.0546 1.3473 1.1219
7.10 1.0731 1.3419 1.1157
7.12 1.0947 1.3352 1.1164
7.14 1.1187 1.3261 1.1228
7.16 1.1455 1.3138 1.1328
7.18 1.1760 1.2980 1.1442
7.20 1.2113 1.2793 1.1552
7.22 1.2522 1.2583 1.1650
7.24 1.2990 1.2362 1.1739
7.26 1.3506 1.2144 1.1827
7.28 1.4050 1.1941 1.1922
7.30 1.4587 1.1766 1.2028
7.32 1.5074 1.1627 1.2142
7.34 1.5464 1.1533 1.2256
7.36 1.5714 1.1485 1.2362
7.38 1.5801 1.1484 1.2453
7.40 1.5720 1.1524 1.2528
7.42 1.5484 1.1598 1.2589
7.44 1.5121 1.1696 1.2639
7.46 1.4662 1.1811 1.2680
7.48 1.4135 1.1938 1.2713
7.50 1.3561 1.2072 1.2735
7.52 1.2958 1.2212 1.2746
7.54 1.2344 1.2358 1.2748
7.56 1.1735 1.2506 1.2743
7.58 1.1147 1.2653 1.2740
7.60 1.0599 1.2790 1.2747
7.62 1.0110 1.2908 1.2772
7.64 0.9700 1.2996 1.2820
7.66 0.9390 1.3047 1.2895
7.68 0.9199 1.3060 1.2994
7.70 0.9139 1.3044 1.3112
7.72 0.9214 1.3014 1.3245
7.74 0.9409 1.2989 1.3387
7.76 0.9699 1.2984 1.3538
7.78 1.0043 1.3007 1.3698
7.80 1.0397 1.3058 1.3867
7.82 1.0721 1.3128 1.4041
7.84 1.0984 1.3206 1.4214
7.86 1.1173 1.3282 1.4371
7.88 1.1287 1.3347 1.4501
7.90 1.1344 1.3397 1.4592
7.92 1.1376 1.3431 1.4639
7.94 1.1420 1.3449 1.4643
7.96 1.1513 1.3456 1.4607
7.98 1.1679 1.3457 1.4536
8.00 1.1921 1.3459 1.4435
8.02 1.2215 1.3466 1.4311
8.04 1.2514 1.3480 1.4171
8.06 1.2766 1.3500 1.4025
8.08 1.2926 1.3523 1.3885
8.10 1.2974 1.3545 1.3762
8.12 1.2919 1.3562 1.3666
8.14 1.2797 1.3574 1.3599
8.16 1.2657 1.3580 1.3559
8.18 1.2540 1.3577 1.3541
8.20 1.2472 1.3568 1.3537
8.22 1.2452 1.3548 1.3538
8.24 1.2459 1.3517 1.3538
8.26 1.2464 1.3472 1.3533
8.28 1.2437 1.3413 1.3520
8.30 1.2360 1.3344 1.3498
8.32 1.2230 1.3275 1.3468
```

Each is summed from zero, a row standing for 0.01 eV on either side, and the table gives the photon energy by which the area reaches each value. Areas are used since the mesh leaves spikes in the curve itself.

| Area under ε₂ from zero (eV) | Reached at rest by (eV) | At 300 K, pattern 1 (eV) | At 300 K, pattern 2 (eV) | Shift (meV) |
| --- | --- | --- | --- | --- |
| 0.01 | 4.357 | 4.099 | 4.009 | −303 ± 45 |
| 0.03 | 4.433 | 4.197 | 4.116 | −276 ± 41 |
| 0.1 | 4.633 | 4.388 | 4.350 | −264 ± 19 |
| 0.3 | 4.927 | 4.720 | 4.786 | −174 ± 33 |
| 1 | 5.693 | 5.565 | 5.520 | −150 ± 23 |
| 3 | 7.254 | 7.045 | 7.064 | −199 ± 10 |

The area in each window, in eV, shows how the motion changes the absorption there.

| Window (eV) | At rest | At 300 K |
| --- | --- | --- |
| 3.5 to 4.0 | 0.0000 | 0.0058 ± 0.0032 |
| 4.0 to 4.5 | 0.0555 | 0.1503 ± 0.0041 |
| 4.5 to 5.0 | 0.3169 | 0.3355 ± 0.0165 |
| 5.0 to 5.5 | 0.5254 | 0.4666 ± 0.0393 |
| 5.5 to 6.0 | 0.4728 | 0.5852 ± 0.0021 |
| 6.0 to 6.5 | 0.6097 | 0.7079 ± 0.0027 |
| 6.5 to 7.0 | 0.7329 | 0.6810 ± 0.0288 |
| 7.0 to 7.5 | 0.6534 | 0.6091 ± 0.0140 |
| 7.5 to 8.0 | 0.5386 | 0.6653 ± 0.0142 |

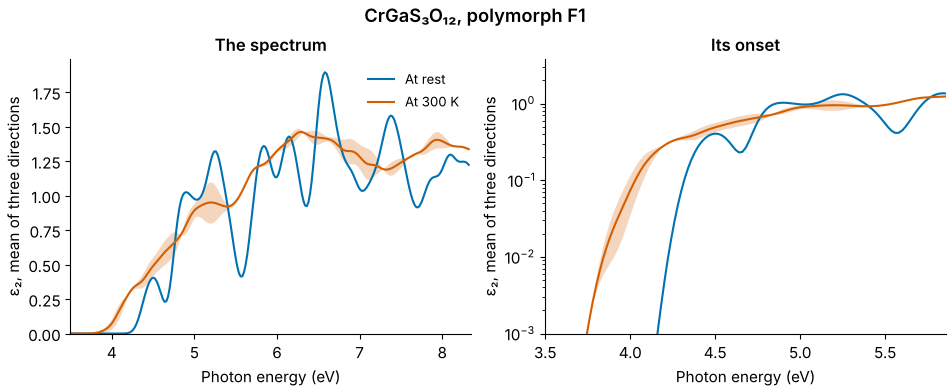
The imaginary part of the permittivity in a supercell of 34 atoms, at rest and displaced as at 300 K, on a linear and a logarithmic scale. The shading spans the two pairs of arrangements. Both curves have the same Gaussian smearing of 0.1 eV.

### Limits

The mesh's least gap at rest is 4.35 eV, against 4.34 eV at the wave vectors where the gap's shift is followed. A mesh this coarse can leave false peaks in either curve, and no finer one was tried.

The smallest areas can follow the smearing's tail and each arrangement's outermost levels, whose least gaps on the mesh are 3.72, 3.68, 3.84 and 4.03 eV. Those depend on the supercell's size, so these shifts aren't the gap's.

Electrons and holes don't interact, the gap is that of r²SCAN+rVV10+U, and spin–orbit coupling, thermal expansion and polar waves longer than the supercell are left out.

The bars are half the difference between two pairs of arrangements, and at least one in the last digit. They cover sampling alone, and two pairs can agree by chance.

The displacements are those of PET-MAD's harmonic phonons, and DFT's restoring work on them is 1.09 times the harmonic one.

### Wall time and hardware

VASP, r²SCAN+rVV10+U with spin, self-consistent density and optical spectrum of a supercell of 34 atoms: a median of 14 min of wall time each (13 to 17 over 5 runs, to the nearest minute), on 16 virtual x86-64 CPUs of shared hosts
